# The search for the structures of HgXe2F6

The nominal charges in HgXe2F6 are Hg +2, Xe +2 and F -1. A search relaxed 37553 starts, in cells of up to 63 atoms, and found 2436 distinct states, numbered from the lowest. These energies come from a learned interatomic potential, not from DFT, and are for static structures at zero pressure. They are in meV per atom above the lowest state. A structure is given by its space group, its conventional cell in Å and degrees, and one atom of each site, with its Wyckoff position and fractional coordinates. Wave vectors and meshes refer to the primitive cell that was calculated, which isn't always the one printed. An atom's neighbours are those within 1.2 times the distance of its nearest, with each distance scaled by the two atoms' covalent radii, and any within the sum of those radii.

## The course of the search

Of the states, 4 lie within 5 meV/atom of the lowest, 27 within 10, 312 within 25, 1729 within 50 and 2251 within 100. After the first search, 3 more lineages each began from starts of their own, and then all were merged. Before the merger the first search ended at +8.0 meV/atom, and the others at +4.1, +9.5 and 0.0. No start reached the lowest state directly: it came from changing or reordering another, so a lower state may well exist. Within 50 meV/atom of it, starts reached 1729 states, 1016 of them only once and 232 twice. By the Chao1 estimate about 2213 more in that range were missed.

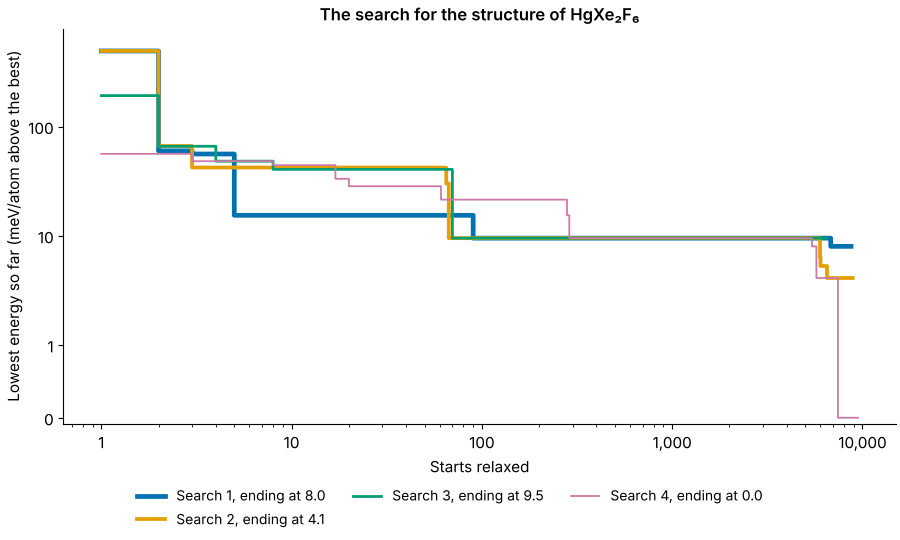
The lowest energy against the number of starts in 4 independent searches, which ended at 8.0, 4.1, 9.5 and 0.0 meV/atom above the lowest state. They were then merged, and 3,960 more starts, not shown, found nothing lower. The energy axis is linear up to 1 meV/atom and logarithmic above.

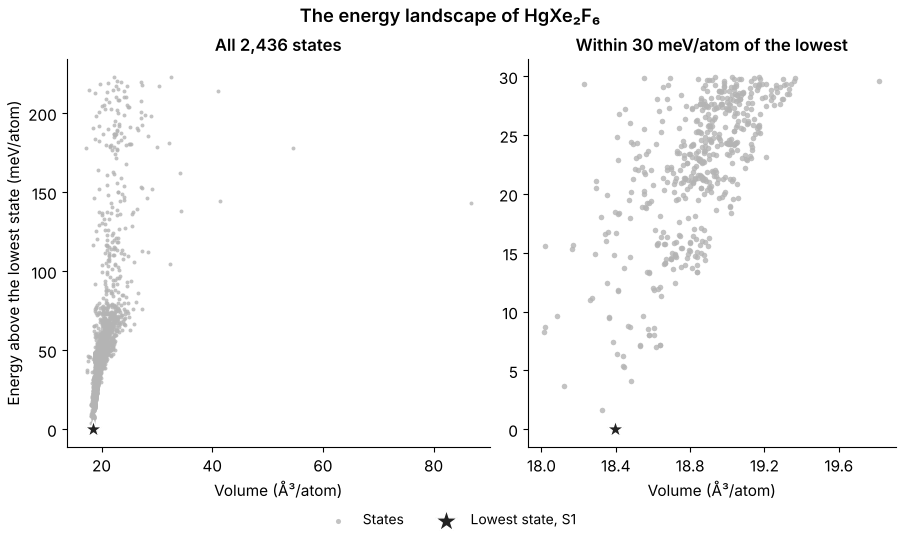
The energy and volume of the 2,436 states that the search relaxed fully, of which 504 lie within 30 meV/atom of the lowest. The lowest, S1, has space group Pm and 18.39 Å³/atom. Only the lower starts were followed to the end, so high states are under-counted.

## The low-lying structures

S1, with 54 atoms in the cell that was calculated:
Pm; a 3.980, b 4.283, c 58.276, α 90.0, β 90.0, γ 90.0
Hg 1a 0.350 0.000 0.874
Hg 1b 0.854 0.500 0.920
Hg 1b 0.850 0.500 0.737
Hg 1a 0.351 0.000 0.783
Hg 1b 0.851 0.500 0.828
Hg 1a 0.353 0.000 0.691
Xe 1b 0.075 0.500 0.396
Xe 1a 0.574 0.000 0.456
Xe 1a 0.593 0.000 0.975
Xe 1a 0.580 0.000 0.215
Xe 1b 0.079 0.500 0.275
Xe 1a 0.577 0.000 0.336
Xe 1b 0.080 0.500 0.035
Xe 1a 0.579 0.000 0.095
Xe 1b 0.079 0.500 0.155
Xe 1b 0.073 0.500 0.516
Xe 1a 0.574 0.000 0.576
Xe 1b 0.089 0.500 0.636
F 1b 0.075 0.500 0.361
F 1a 0.575 0.000 0.370
F 1a 0.575 0.000 0.421
F 1b 0.075 0.500 0.430
F 1b 0.073 0.500 0.481
F 1a 0.573 0.000 0.490
F 1a 0.580 0.000 0.181
F 1b 0.080 0.500 0.190
F 1b 0.080 0.500 0.241
F 1a 0.580 0.000 0.250
F 1a 0.578 0.000 0.301
F 1b 0.078 0.500 0.310
F 1b 0.083 0.500 0.001
F 1a 0.575 0.000 0.009
F 1a 0.579 0.000 0.061
F 1b 0.078 0.500 0.070
F 1b 0.079 0.500 0.121
F 1a 0.578 0.000 0.130
F 1a 0.741 0.000 0.851
F 1b 0.241 0.500 0.852
F 1b 0.464 0.500 0.898
F 1a 0.956 0.000 0.897
F 1a 0.624 0.000 0.941
F 1b 0.170 0.500 0.947
F 1b 0.456 0.500 0.714
F 1a 0.963 0.000 0.714
F 1a 0.740 0.000 0.759
F 1b 0.240 0.500 0.760
F 1b 0.458 0.500 0.806
F 1a 0.958 0.000 0.805
F 1a 0.571 0.000 0.541
F 1b 0.072 0.500 0.550
F 1b 0.068 0.500 0.602
F 1a 0.576 0.000 0.610
F 1a 0.668 0.000 0.664
F 1b 0.122 0.500 0.670
Hg has 2 F at 2.00–2.05 Å; Xe has 2 F at 1.99–2.01 Å.
Volume 18.39 Å³/atom. Energy 0.0 meV/atom.
By those neighbours, no two Hg share an anion; no two Xe share an anion. All the bonds between cations and anions together form isolated groups.

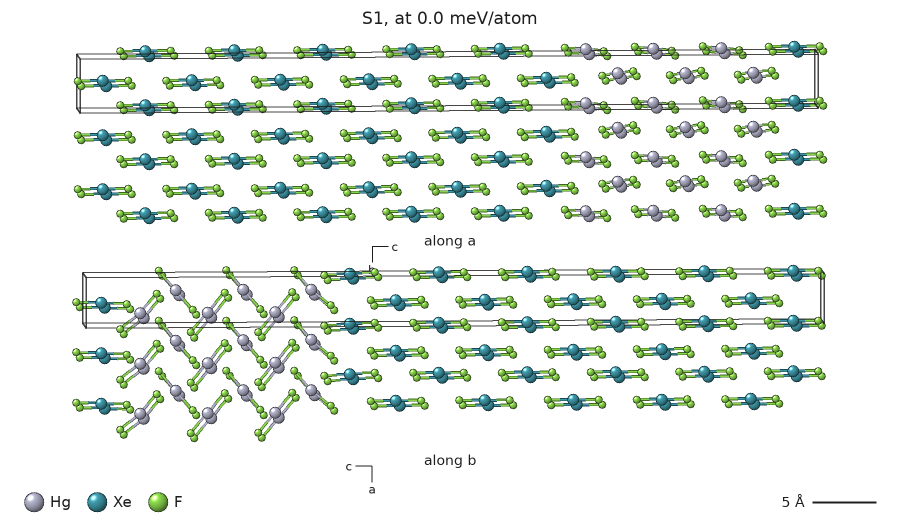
S1, at 0.0 meV/atom, seen along a (above) and along b (below), with its conventional cell outlined.

S2, with 54 atoms in the cell that was calculated:
P1; a 3.958, b 4.279, c 58.444, α 90.0, β 91.3, γ 90.0
Hg 0.043 0.164 0.125
Hg 0.526 0.664 0.079
Hg 0.256 0.663 0.264
Hg 0.911 0.163 0.217
Hg 0.560 0.663 0.171
Hg 0.769 0.163 0.310
Xe 0.123 0.663 0.605
Xe 0.607 0.162 0.545
Xe 0.762 0.164 0.024
Xe 0.685 0.163 0.784
Xe 0.161 0.663 0.724
Xe 0.640 0.163 0.664
Xe 0.251 0.664 0.964
Xe 0.731 0.164 0.904
Xe 0.208 0.663 0.844
Xe 0.089 0.663 0.485
Xe 0.569 0.163 0.425
Xe 0.041 0.663 0.365
F 0.132 0.663 0.639
F 0.630 0.163 0.630
F 0.617 0.162 0.579
F 0.114 0.662 0.570
F 0.100 0.662 0.519
F 0.597 0.162 0.510
F 0.698 0.163 0.819
F 0.195 0.663 0.810
F 0.174 0.663 0.759
F 0.671 0.163 0.750
F 0.651 0.163 0.699
F 0.148 0.663 0.690
F 0.261 0.664 0.998
F 0.765 0.164 0.990
F 0.743 0.164 0.938
F 0.240 0.664 0.930
F 0.222 0.663 0.878
F 0.718 0.163 0.870
F 0.658 0.164 0.148
F 0.161 0.664 0.148
F 0.926 0.664 0.102
F 0.433 0.164 0.102
F 0.746 0.164 0.059
F 0.199 0.664 0.053
F 0.659 0.663 0.287
F 0.155 0.163 0.287
F 0.321 0.163 0.240
F 0.847 0.663 0.241
F 0.973 0.663 0.193
F 0.498 0.163 0.195
F 0.581 0.163 0.459
F 0.078 0.663 0.450
F 0.067 0.663 0.399
F 0.557 0.163 0.391
F 0.460 0.163 0.336
F 0.003 0.663 0.330
Hg has 2 F at 2.00–2.07 Å; Xe has 2 F at 1.99–2.01 Å.
Volume 18.33 Å³/atom. Energy +1.6 meV/atom.
By those neighbours, no two Hg share an anion; no two Xe share an anion. All the bonds between cations and anions together form isolated groups.

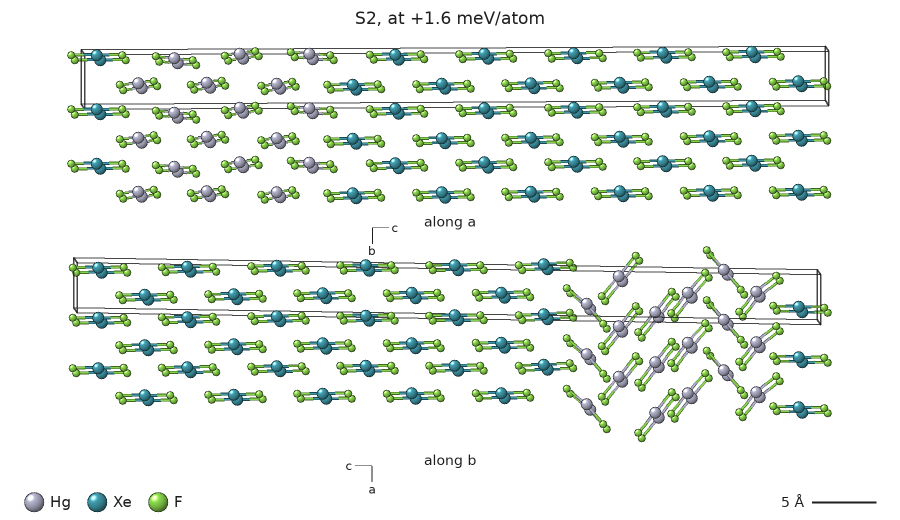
S2, at +1.6 meV/atom, seen along a (above) and along b (below), with its conventional cell outlined.

S3, with 54 atoms in the cell that was calculated:
P1; a 4.020, b 4.171, c 58.373, α 90.7, β 90.7, γ 90.0
Hg 0.746 0.063 0.127
Hg 0.239 0.556 0.081
Hg 0.257 0.581 0.265
Hg 0.763 0.078 0.219
Hg 0.254 0.571 0.173
Hg 0.823 0.130 0.309
Xe 0.381 0.477 0.605
Xe 0.870 0.967 0.545
Xe 0.965 0.047 0.026
Xe 0.915 0.007 0.786
Xe 0.404 0.497 0.725
Xe 0.893 0.987 0.665
Xe 0.446 0.538 0.966
Xe 0.934 0.028 0.906
Xe 0.424 0.517 0.846
Xe 0.358 0.457 0.485
Xe 0.846 0.946 0.425
Xe 0.334 0.433 0.364
F 0.387 0.483 0.639
F 0.886 0.981 0.631
F 0.876 0.973 0.579
F 0.375 0.472 0.571
F 0.365 0.463 0.519
F 0.863 0.962 0.511
F 0.920 0.013 0.820
F 0.419 0.512 0.811
F 0.410 0.503 0.760
F 0.909 0.002 0.751
F 0.899 0.993 0.700
F 0.398 0.492 0.691
F 0.454 0.543 0.000
F 0.947 0.042 0.992
F 0.941 0.033 0.940
F 0.439 0.532 0.932
F 0.928 0.022 0.872
F 0.430 0.523 0.880
F 0.143 0.067 0.150
F 0.646 0.567 0.150
F 0.852 0.559 0.104
F 0.344 0.060 0.105
F 0.993 0.052 0.061
F 0.536 0.551 0.054
F 0.833 0.559 0.289
F 0.323 0.075 0.286
F 0.173 0.081 0.242
F 0.682 0.583 0.243
F 0.864 0.574 0.196
F 0.365 0.074 0.196
F 0.853 0.953 0.459
F 0.351 0.451 0.451
F 0.340 0.443 0.398
F 0.839 0.939 0.391
F 0.827 0.883 0.339
F 0.327 0.413 0.329
Hg has 2 to 6 F at 2.00–2.53 Å (uncounted ones from 2.43); Xe has 2 F at 1.99–2.03 Å.
Volume 18.12 Å³/atom. Energy +3.7 meV/atom.
By those neighbours, the Hg polyhedra share corners and edges with one another and form isolated groups and sheets; no two Xe share an anion. All the bonds between cations and anions together form isolated groups and sheets.

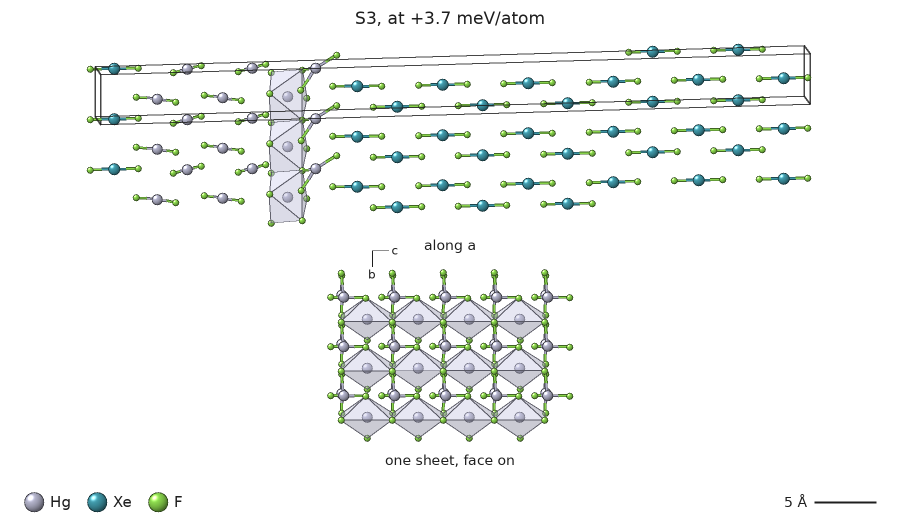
S3, at +3.7 meV/atom, seen along a (above) and as one sheet, face on (below), with its conventional cell outlined. Polyhedra are drawn round Hg where four to nine neighbours enclose it.

S4, with 36 atoms in the cell that was calculated:
Pm; a 3.963, b 4.317, c 38.886, α 90.0, β 90.0, γ 90.0
Hg 1a 0.899 0.000 0.104
Hg 1b 0.403 0.500 0.035
Hg 1a 0.902 0.000 0.966
Hg 1b 0.398 0.500 0.898
Xe 1a 0.660 0.000 0.276
Xe 1b 0.151 0.500 0.186
Xe 1a 0.663 0.000 0.456
Xe 1b 0.161 0.500 0.366
Xe 1a 0.662 0.000 0.635
Xe 1b 0.163 0.500 0.546
Xe 1a 0.652 0.000 0.815
Xe 1b 0.162 0.500 0.725
F 1a 0.289 0.000 0.070
F 1a 0.514 0.000 0.001
F 1b 0.797 0.500 0.069
F 1b 0.125 0.500 0.134
F 1a 0.659 0.000 0.225
F 1a 0.579 0.000 0.143
F 1b 0.166 0.500 0.237
F 1b 0.161 0.500 0.314
F 1a 0.662 0.000 0.404
F 1a 0.661 0.000 0.327
F 1b 0.162 0.500 0.417
F 1b 0.163 0.500 0.494
F 1a 0.663 0.000 0.584
F 1a 0.663 0.000 0.507
F 1b 0.163 0.500 0.597
F 1b 0.162 0.500 0.674
F 1a 0.668 0.000 0.764
F 1a 0.661 0.000 0.687
F 1b 0.161 0.500 0.777
F 1b 0.079 0.500 0.858
F 1a 0.296 0.000 0.932
F 1a 0.624 0.000 0.867
F 1b 0.788 0.500 0.932
F 1b 0.014 0.500 0.000
Hg has 2 F at 2.00–2.05 Å; Xe has 2 F at 1.99–2.01 Å.
Volume 18.48 Å³/atom. Energy +4.1 meV/atom.
By those neighbours, no two Hg share an anion; no two Xe share an anion. All the bonds between cations and anions together form isolated groups.

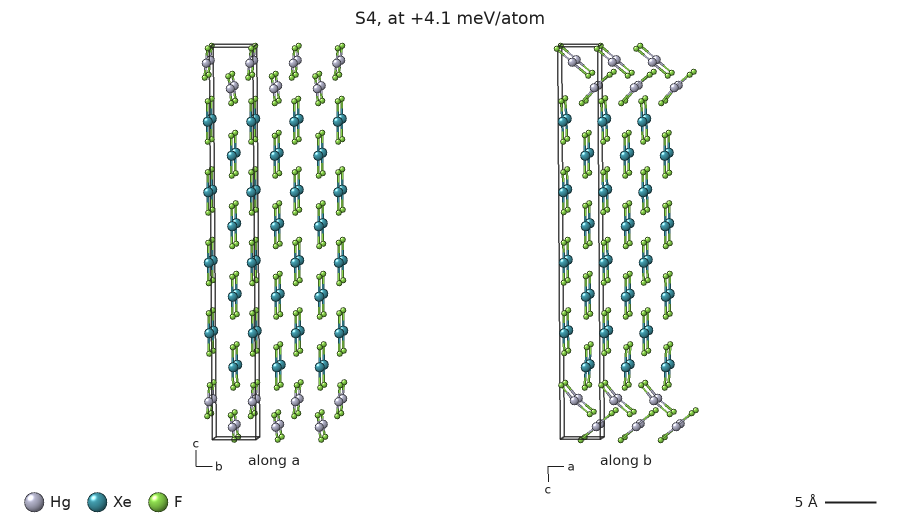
S4, at +4.1 meV/atom, seen along a (left) and along b (right), with its conventional cell outlined.

S5, with 36 atoms in the cell that was calculated:
P1; a 3.951, b 4.312, c 38.992, α 90.0, β 88.2, γ 90.0
Hg 0.355 0.003 0.645
Hg 0.872 0.503 0.577
Hg 0.391 0.002 0.508
Hg 0.077 0.501 0.438
Xe 0.548 0.003 0.817
Xe 0.494 0.002 0.997
Xe 0.080 0.503 0.727
Xe 0.022 0.503 0.907
Xe 0.432 0.000 0.176
Xe 0.357 0.001 0.356
Xe 0.900 0.501 0.266
Xe 0.963 0.500 0.086
F 0.052 0.503 0.778
F 0.769 0.002 0.543
F 0.510 0.002 0.945
F 0.120 0.503 0.676
F 0.466 0.503 0.611
F 0.007 0.502 0.958
F 0.662 0.003 0.685
F 0.533 0.003 0.869
F 0.562 0.003 0.766
F 0.974 0.003 0.611
F 0.037 0.503 0.856
F 0.274 0.502 0.542
F 0.880 0.501 0.317
F 0.477 0.001 0.048
F 0.996 0.001 0.474
F 0.919 0.500 0.215
F 0.946 0.499 0.138
F 0.469 0.502 0.471
F 0.414 0.000 0.228
F 0.309 0.001 0.407
F 0.393 0.001 0.305
F 0.450 0.000 0.125
F 0.768 0.501 0.399
F 0.981 0.501 0.035
Hg has 2 F at 2.00–2.06 Å; Xe has 2 F at 1.99–2.01 Å.
Volume 18.45 Å³/atom. Energy +5.3 meV/atom.
By those neighbours, no two Hg share an anion; no two Xe share an anion. All the bonds between cations and anions together form isolated groups.

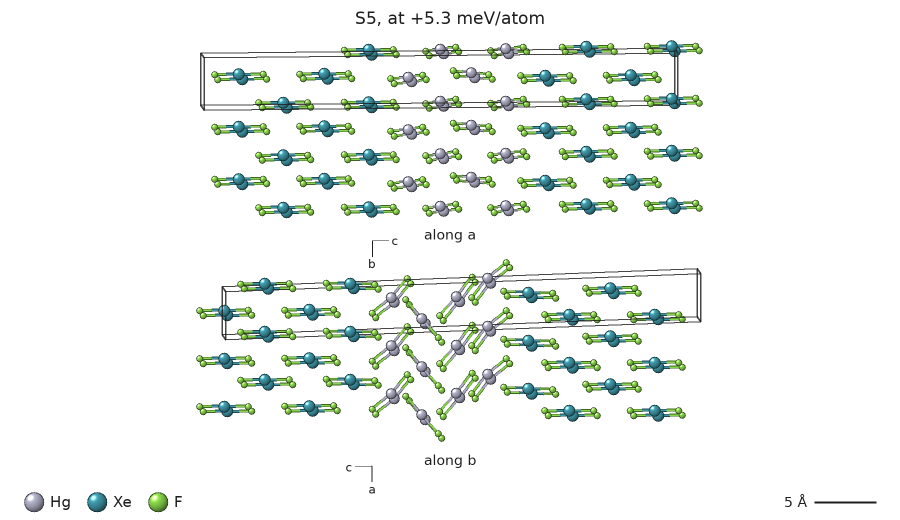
S5, at +5.3 meV/atom, seen along a (above) and along b (below), with its conventional cell outlined.

S6, with 36 atoms in the cell that was calculated:
P1; a 3.949, b 4.315, c 38.988, α 90.0, β 87.9, γ 90.0
Hg 0.098 0.973 0.104
Hg 0.624 0.474 0.035
Hg 0.323 0.974 0.966
Hg 0.848 0.474 0.897
Xe 0.807 0.973 0.276
Xe 0.326 0.473 0.186
Xe 0.745 0.974 0.456
Xe 0.278 0.473 0.366
Xe 0.677 0.975 0.635
Xe 0.211 0.475 0.546
Xe 0.625 0.975 0.815
Xe 0.146 0.476 0.725
F 0.501 0.974 0.070
F 0.712 0.974 0.000
F 0.005 0.473 0.070
F 0.764 0.973 0.144
F 0.822 0.973 0.225
F 0.313 0.473 0.135
F 0.326 0.472 0.237
F 0.296 0.473 0.315
F 0.765 0.974 0.405
F 0.792 0.973 0.328
F 0.260 0.474 0.417
F 0.230 0.475 0.494
F 0.696 0.975 0.584
F 0.725 0.975 0.507
F 0.191 0.475 0.597
F 0.162 0.475 0.674
F 0.626 0.976 0.764
F 0.658 0.975 0.687
F 0.130 0.476 0.776
F 0.184 0.474 0.857
F 0.942 0.974 0.931
F 0.634 0.974 0.866
F 0.445 0.474 0.931
F 0.234 0.474 0.002
Hg has 2 F at 2.00–2.06 Å; Xe has 2 F at 1.99–2.01 Å.
Volume 18.44 Å³/atom. Energy +5.4 meV/atom.
By those neighbours, no two Hg share an anion; no two Xe share an anion. All the bonds between cations and anions together form isolated groups.

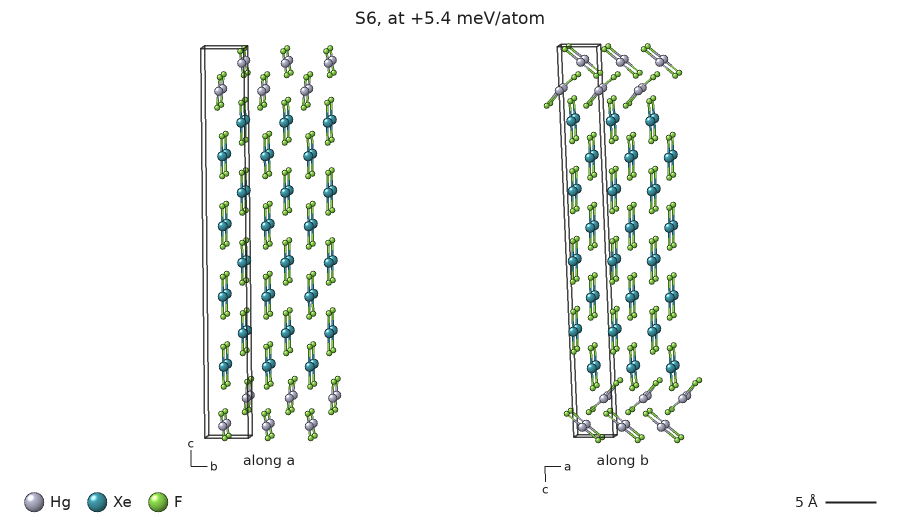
S6, at +5.4 meV/atom, seen along a (left) and along b (right), with its conventional cell outlined.

S7, with 54 atoms in the cell that was calculated:
P1; a 4.011, b 4.238, c 58.617, α 91.3, β 91.7, γ 90.2
Hg 0.986 0.269 0.871
Hg 0.297 0.632 0.921
Hg 0.436 0.725 0.734
Hg 0.954 0.240 0.780
Hg 0.475 0.755 0.825
Hg 0.918 0.211 0.689
Xe 0.525 0.626 0.395
Xe 0.051 0.143 0.454
Xe 0.825 0.988 0.976
Xe 0.944 0.073 0.215
Xe 0.471 0.591 0.275
Xe 0.998 0.109 0.335
Xe 0.355 0.515 0.036
Xe 0.884 0.034 0.096
Xe 0.414 0.554 0.155
Xe 0.575 0.660 0.514
Xe 0.100 0.177 0.574
Xe 0.633 0.695 0.634
F 0.510 0.616 0.360
F 0.013 0.119 0.369
F 0.036 0.133 0.420
F 0.540 0.635 0.429
F 0.561 0.650 0.480
F 0.065 0.152 0.488
F 0.928 0.062 0.181
F 0.432 0.565 0.190
F 0.456 0.581 0.241
F 0.960 0.083 0.249
F 0.983 0.099 0.301
F 0.487 0.601 0.309
F 0.339 0.503 0.002
F 0.843 0.010 0.010
F 0.867 0.023 0.062
F 0.371 0.526 0.070
F 0.902 0.045 0.130
F 0.397 0.543 0.121
F 0.881 0.766 0.848
F 0.384 0.261 0.849
F 0.727 0.314 0.900
F 0.245 0.792 0.889
F 0.807 0.961 0.941
F 0.321 0.474 0.952
F 0.539 0.218 0.711
F 0.032 0.719 0.712
F 0.835 0.732 0.757
F 0.336 0.232 0.757
F 0.575 0.248 0.803
F 0.074 0.747 0.803
F 0.085 0.167 0.540
F 0.589 0.670 0.548
F 0.605 0.685 0.600
F 0.115 0.187 0.608
F 0.216 0.202 0.662
F 0.674 0.705 0.668
Hg has 2 F at 1.96–2.07 Å; Xe has 2 F at 1.99–2.02 Å.
Volume 18.44 Å³/atom. Energy +6.2 meV/atom.
By those neighbours, no two Hg share an anion; no two Xe share an anion. All the bonds between cations and anions together form isolated groups.

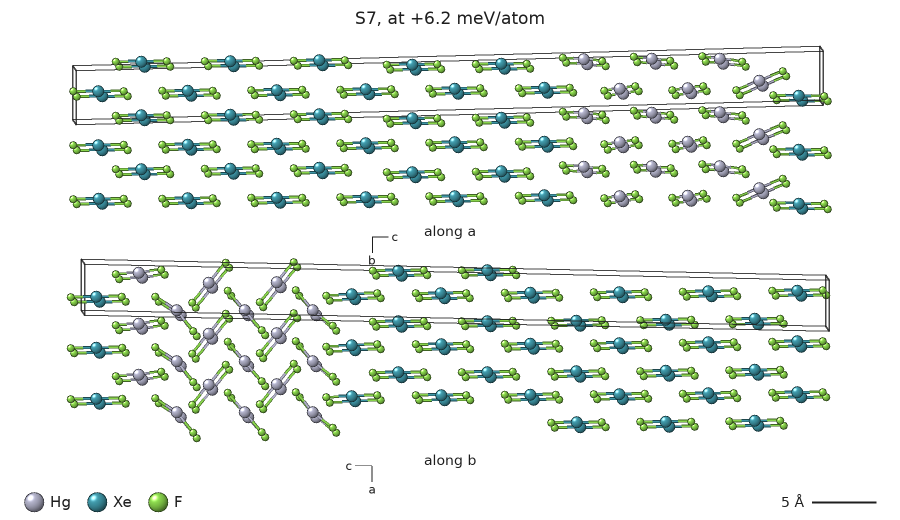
S7, at +6.2 meV/atom, seen along a (above) and along b (below), with its conventional cell outlined.

S8, with 36 atoms in the cell that was calculated:
P21; a 4.309, b 3.939, c 39.046, α 90.0, β 90.0, γ 90.0
Hg 2a 0.750 0.407 0.104
Hg 2a 0.250 0.745 0.034
Xe 2a 0.750 0.166 0.276
Xe 2a 0.251 0.656 0.186
Xe 2a 0.750 0.166 0.455
Xe 2a 0.250 0.666 0.366
F 2a 0.750 0.811 0.071
F 2a 0.250 0.135 0.000
F 2a 0.250 0.338 0.068
F 2a 0.251 0.628 0.135
F 2a 0.751 0.165 0.225
F 2a 0.751 0.085 0.144
F 2a 0.251 0.672 0.237
F 2a 0.250 0.667 0.314
F 2a 0.750 0.166 0.404
F 2a 0.750 0.167 0.327
F 2a 0.250 0.666 0.417
F 2a 0.251 0.666 0.494
Hg has 2 F at 2.00–2.06 Å; Xe has 2 F at 1.99–2.01 Å.
Volume 18.41 Å³/atom. Energy +6.4 meV/atom.
By those neighbours, no two Hg share an anion; no two Xe share an anion. All the bonds between cations and anions together form isolated groups.

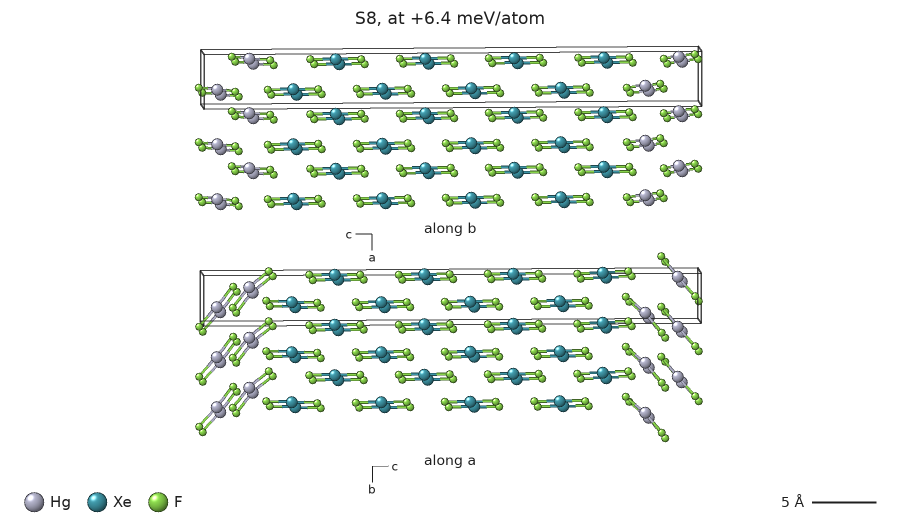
S8, at +6.4 meV/atom, seen along b (above) and along a (below), with its conventional cell outlined.

S9, with 54 atoms in the cell that was calculated:
Pm; a 3.944, b 4.357, c 58.521, α 90.0, β 91.0, γ 90.0
Hg 1b 0.478 0.500 0.978
Hg 1b 0.452 0.500 0.887
Hg 1a 0.963 0.000 0.932
Hg 1b 0.423 0.500 0.796
Hg 1a 0.942 0.000 0.841
Hg 1b 0.136 0.500 0.684
Xe 1a 0.307 0.000 0.391
Xe 1b 0.824 0.500 0.450
Xe 1b 0.761 0.500 0.212
Xe 1a 0.275 0.000 0.271
Xe 1b 0.790 0.500 0.331
Xe 1a 0.237 0.000 0.033
Xe 1b 0.736 0.500 0.092
Xe 1a 0.247 0.000 0.152
Xe 1a 0.341 0.000 0.510
Xe 1a 0.778 0.000 0.740
Xe 1b 0.857 0.500 0.570
Xe 1a 0.364 0.000 0.630
F 1a 0.297 0.000 0.357
F 1b 0.799 0.500 0.365
F 1b 0.814 0.500 0.416
F 1a 0.316 0.000 0.425
F 1a 0.331 0.000 0.476
F 1b 0.834 0.500 0.485
F 1b 0.753 0.500 0.177
F 1a 0.255 0.000 0.186
F 1a 0.267 0.000 0.237
F 1b 0.769 0.500 0.246
F 1b 0.781 0.500 0.297
F 1a 0.283 0.000 0.305
F 1a 0.262 0.000 0.998
F 1b 0.810 0.500 0.004
F 1b 0.731 0.500 0.058
F 1a 0.224 0.000 0.067
F 1a 0.240 0.000 0.118
F 1b 0.741 0.500 0.127
F 1b 0.055 0.500 0.864
F 1a 0.555 0.000 0.864
F 1a 0.576 0.000 0.955
F 1b 0.849 0.500 0.910
F 1b 0.083 0.500 0.955
F 1a 0.348 0.000 0.909
F 1a 0.986 0.000 0.709
F 1b 0.504 0.500 0.708
F 1b 0.044 0.500 0.773
F 1a 0.569 0.000 0.771
F 1a 0.325 0.000 0.818
F 1b 0.815 0.500 0.819
F 1b 0.849 0.500 0.536
F 1a 0.351 0.000 0.544
F 1a 0.372 0.000 0.595
F 1b 0.866 0.500 0.604
F 1b 0.807 0.500 0.658
F 1a 0.346 0.000 0.664
Hg has 2 F at 1.98–2.05 Å; Xe has 2 F at 1.99–2.01 Å.
Volume 18.62 Å³/atom. Energy +7.0 meV/atom.
By those neighbours, no two Hg share an anion; no two Xe share an anion. All the bonds between cations and anions together form isolated groups.

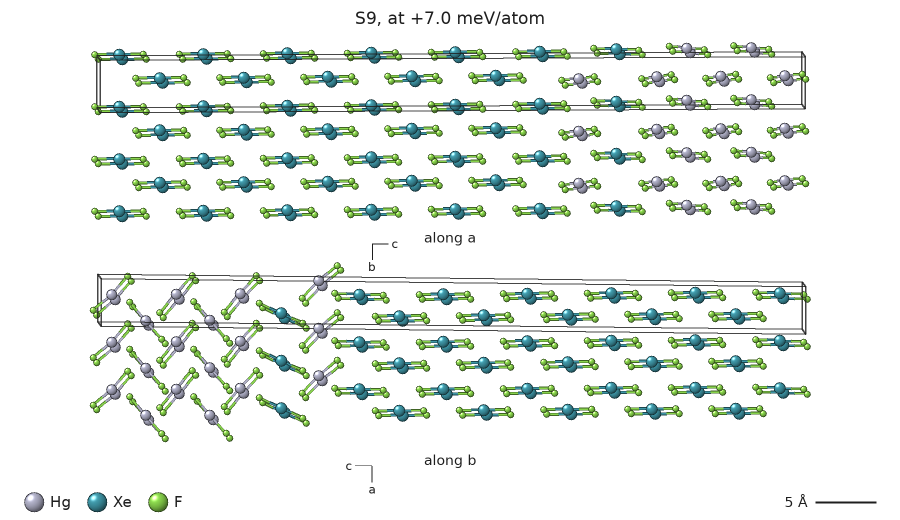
S9, at +7.0 meV/atom, seen along a (above) and along b (below), with its conventional cell outlined.

S10, with 54 atoms in the cell that was calculated:
Pm; a 3.972, b 4.307, c 58.477, α 90.0, β 90.2, γ 90.0
Hg 1a 0.457 0.000 0.981
Hg 1b 0.948 0.500 0.270
Hg 1a 0.455 0.000 0.890
Hg 1b 0.958 0.500 0.936
Hg 1a 0.454 0.000 0.799
Hg 1b 0.952 0.500 0.844
Xe 1b 0.158 0.500 0.385
Xe 1a 0.661 0.000 0.445
Xe 1a 0.235 0.000 0.216
Xe 1a 0.661 0.000 0.325
Xe 1b 0.721 0.500 0.036
Xe 1a 0.237 0.000 0.096
Xe 1b 0.739 0.500 0.156
Xe 1b 0.166 0.500 0.505
Xe 1b 0.193 0.500 0.744
Xe 1a 0.670 0.000 0.564
Xe 1b 0.173 0.500 0.624
Xe 1a 0.677 0.000 0.684
F 1b 0.156 0.500 0.351
F 1a 0.653 0.000 0.359
F 1a 0.659 0.000 0.411
F 1b 0.159 0.500 0.419
F 1b 0.163 0.500 0.470
F 1a 0.664 0.000 0.479
F 1a 0.243 0.000 0.182
F 1b 0.740 0.500 0.190
F 1b 0.704 0.500 0.241
F 1a 0.221 0.000 0.250
F 1a 0.674 0.000 0.291
F 1b 0.191 0.500 0.300
F 1b 0.687 0.500 0.002
F 1a 0.141 0.000 0.008
F 1a 0.233 0.000 0.062
F 1b 0.742 0.500 0.070
F 1b 0.739 0.500 0.121
F 1a 0.240 0.000 0.130
F 1a 0.843 0.000 0.867
F 1b 0.343 0.500 0.867
F 1b 0.566 0.500 0.913
F 1a 0.065 0.000 0.913
F 1a 0.845 0.000 0.959
F 1b 0.352 0.500 0.958
F 1b 0.173 0.500 0.710
F 1a 0.681 0.000 0.718
F 1a 0.771 0.000 0.772
F 1b 0.225 0.500 0.778
F 1b 0.559 0.500 0.821
F 1a 0.066 0.000 0.821
F 1a 0.667 0.000 0.530
F 1b 0.168 0.500 0.539
F 1b 0.171 0.500 0.590
F 1a 0.672 0.000 0.599
F 1a 0.673 0.000 0.650
F 1b 0.174 0.500 0.658
Hg has 2 F at 1.96–2.05 Å; Xe has 2 F at 1.99–2.01 Å.
Volume 18.53 Å³/atom. Energy +7.1 meV/atom.
By those neighbours, no two Hg share an anion; no two Xe share an anion. All the bonds between cations and anions together form isolated groups.

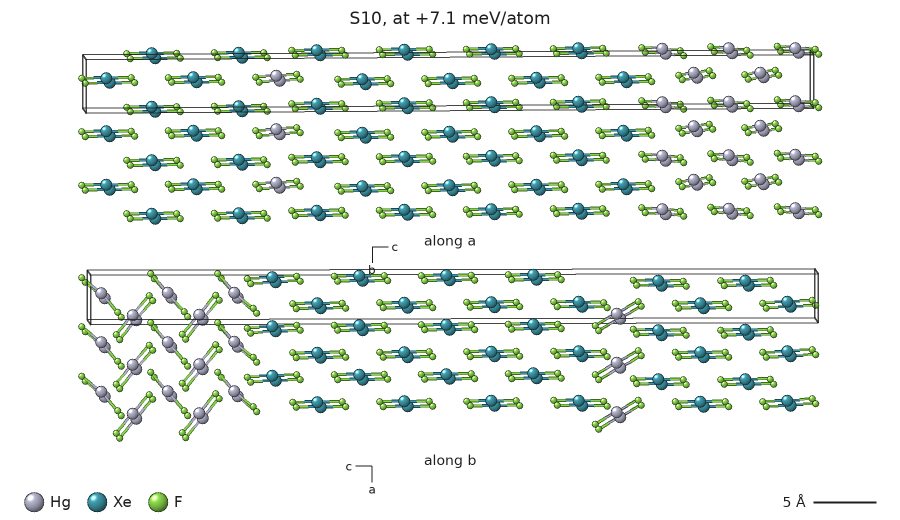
S10, at +7.1 meV/atom, seen along a (above) and along b (below), with its conventional cell outlined.

S11, with 54 atoms in the cell that was calculated:
P1; a 3.943, b 4.369, c 58.431, α 90.0, β 91.1, γ 90.0
Hg 0.400 0.001 0.869
Hg 0.366 0.001 0.778
Hg 0.884 0.501 0.823
Hg 0.050 0.998 0.575
Hg 0.566 0.498 0.621
Hg 0.085 0.999 0.666
Xe 0.270 0.496 0.401
Xe 0.787 0.997 0.461
Xe 0.662 0.000 0.983
Xe 0.720 0.998 0.222
Xe 0.236 0.497 0.282
Xe 0.753 0.996 0.341
Xe 0.175 0.500 0.043
Xe 0.689 0.000 0.102
Xe 0.204 0.499 0.162
Xe 0.159 0.500 0.923
Xe 0.289 0.497 0.521
Xe 0.725 0.500 0.722
F 0.260 0.496 0.367
F 0.762 0.996 0.376
F 0.779 0.997 0.427
F 0.281 0.497 0.435
F 0.301 0.496 0.487
F 0.794 0.996 0.495
F 0.711 0.999 0.188
F 0.213 0.499 0.196
F 0.226 0.497 0.247
F 0.729 0.997 0.256
F 0.744 0.997 0.307
F 0.246 0.496 0.316
F 0.167 0.500 0.008
F 0.668 0.001 0.017
F 0.681 0.000 0.068
F 0.184 0.500 0.077
F 0.195 0.500 0.128
F 0.697 0.000 0.137
F 0.006 0.001 0.846
F 0.497 0.501 0.846
F 0.184 0.501 0.889
F 0.733 0.001 0.895
F 0.655 0.000 0.949
F 0.147 0.500 0.957
F 0.941 0.500 0.691
F 0.468 0.000 0.689
F 0.983 0.001 0.755
F 0.509 0.501 0.753
F 0.266 0.501 0.800
F 0.755 0.001 0.801
F 0.716 0.998 0.549
F 0.265 0.498 0.555
F 0.953 0.498 0.598
F 0.444 0.998 0.598
F 0.695 0.999 0.643
F 0.184 0.499 0.644
Hg has 2 F at 1.99–2.04 Å; Xe has 2 F at 1.99–2.01 Å.
Volume 18.64 Å³/atom. Energy +7.1 meV/atom.
By those neighbours, no two Hg share an anion; no two Xe share an anion. All the bonds between cations and anions together form isolated groups.

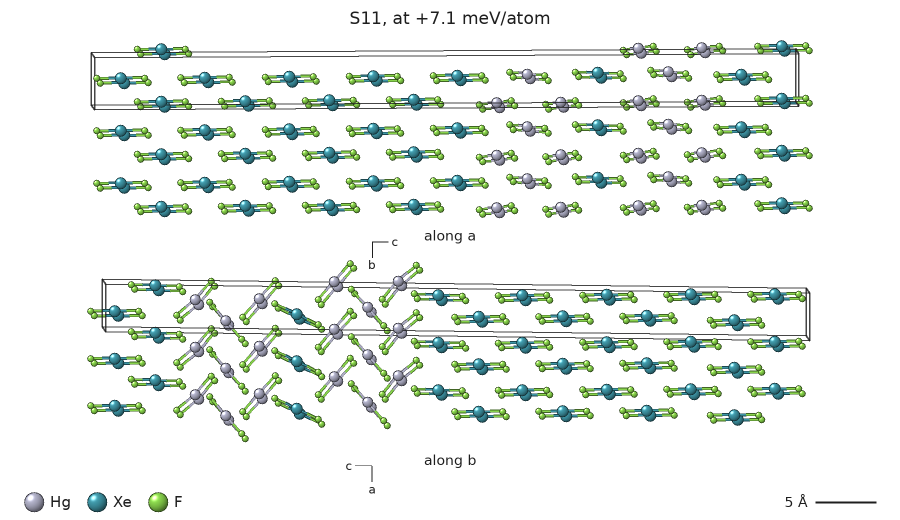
S11, at +7.1 meV/atom, seen along a (above) and along b (below), with its conventional cell outlined.

S12, with 54 atoms in the cell that was calculated:
P1; a 3.970, b 4.309, c 58.495, α 90.0, β 90.2, γ 90.0
Hg 0.393 0.501 0.124
Hg 0.894 0.000 0.078
Hg 0.895 0.005 0.261
Hg 0.397 0.504 0.215
Hg 0.895 0.003 0.170
Hg 0.869 0.006 0.371
Xe 0.086 0.005 0.605
Xe 0.583 0.506 0.545
Xe 0.632 0.500 0.024
Xe 0.596 0.500 0.784
Xe 0.091 0.001 0.725
Xe 0.588 0.503 0.665
Xe 0.114 0.000 0.964
Xe 0.607 0.500 0.904
Xe 0.101 0.000 0.844
Xe 0.081 0.007 0.486
Xe 0.585 0.507 0.426
Xe 0.142 0.506 0.316
F 0.088 0.004 0.639
F 0.587 0.505 0.631
F 0.585 0.505 0.580
F 0.085 0.006 0.571
F 0.081 0.007 0.520
F 0.581 0.507 0.511
F 0.598 0.500 0.819
F 0.098 0.000 0.810
F 0.094 0.001 0.759
F 0.593 0.501 0.750
F 0.590 0.502 0.699
F 0.089 0.001 0.691
F 0.120 0.000 0.998
F 0.611 0.500 0.990
F 0.610 0.500 0.938
F 0.109 0.000 0.930
F 0.103 0.000 0.878
F 0.603 0.500 0.870
F 0.784 0.502 0.147
F 0.285 0.001 0.147
F 0.506 0.000 0.101
F 0.999 0.500 0.101
F 0.666 0.500 0.058
F 0.212 0.000 0.052
F 0.572 0.006 0.287
F 0.120 0.506 0.282
F 0.791 0.505 0.238
F 0.282 0.005 0.238
F 0.506 0.004 0.193
F 0.006 0.503 0.192
F 0.577 0.508 0.460
F 0.081 0.007 0.452
F 0.114 0.006 0.400
F 0.598 0.506 0.391
F 0.149 0.507 0.350
F 0.622 0.006 0.342
Hg has 2 F at 1.96–2.05 Å; Xe has 2 F at 1.99–2.01 Å.
Volume 18.53 Å³/atom. Energy +7.2 meV/atom.
By those neighbours, no two Hg share an anion; no two Xe share an anion. All the bonds between cations and anions together form isolated groups.

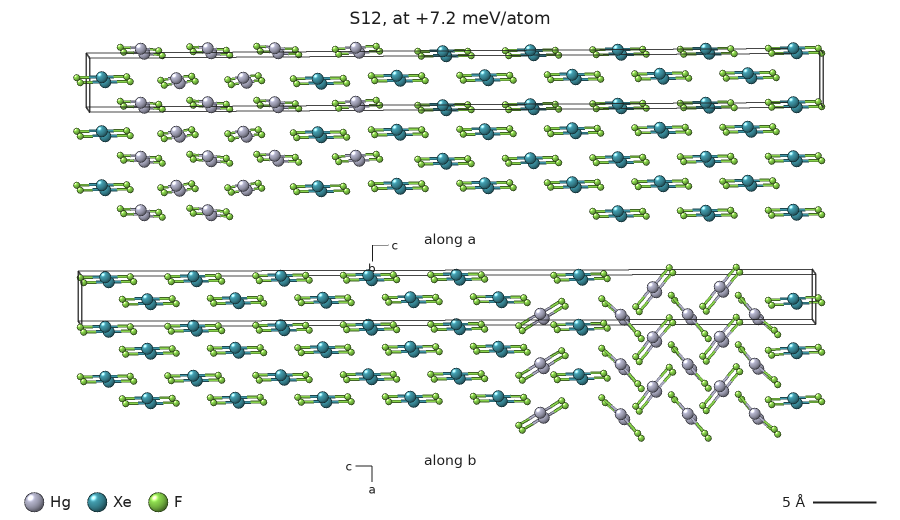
S12, at +7.2 meV/atom, seen along a (above) and along b (below), with its conventional cell outlined.

S13, with 54 atoms in the cell that was calculated:
P1; a 3.944, b 4.367, c 58.439, α 90.0, β 89.2, γ 90.0
Hg 0.669 0.998 0.019
Hg 0.158 0.498 0.064
Hg 0.858 0.498 0.267
Hg 0.367 0.997 0.221
Hg 0.884 0.498 0.176
Hg 0.352 0.998 0.312
Xe 0.033 0.500 0.606
Xe 0.547 0.000 0.546
Xe 0.492 0.000 0.785
Xe 0.005 0.500 0.725
Xe 0.519 0.000 0.666
Xe 0.939 0.499 0.964
Xe 0.466 0.000 0.905
Xe 0.979 0.500 0.845
Xe 0.522 0.997 0.120
Xe 0.058 0.500 0.486
Xe 0.568 0.999 0.427
Xe 0.090 0.499 0.367
F 0.025 0.500 0.640
F 0.527 0.000 0.631
F 0.539 0.000 0.580
F 0.041 0.500 0.572
F 0.052 0.500 0.521
F 0.554 0.000 0.512
F 0.484 0.000 0.819
F 0.986 0.500 0.811
F 0.997 0.500 0.760
F 0.499 0.000 0.751
F 0.511 0.000 0.700
F 0.013 0.500 0.691
F 0.897 0.498 0.999
F 0.350 0.999 0.993
F 0.457 0.999 0.939
F 0.968 0.499 0.930
F 0.972 0.500 0.879
F 0.474 0.000 0.870
F 0.739 0.998 0.151
F 0.264 0.498 0.153
F 0.778 0.497 0.087
F 0.304 0.997 0.089
F 0.050 0.998 0.042
F 0.545 0.498 0.041
F 0.460 0.498 0.289
F 0.968 0.998 0.290
F 0.753 0.998 0.244
F 0.251 0.497 0.244
F 0.494 0.498 0.199
F 0.982 0.998 0.198
F 0.562 0.999 0.461
F 0.064 0.499 0.452
F 0.065 0.499 0.401
F 0.575 0.999 0.392
F 0.672 0.998 0.338
F 0.127 0.498 0.333
Hg has 2 F at 1.99–2.04 Å; Xe has 2 F at 1.99–2.01 Å.
Volume 18.64 Å³/atom. Energy +7.2 meV/atom.
By those neighbours, no two Hg share an anion; no two Xe share an anion. All the bonds between cations and anions together form isolated groups.

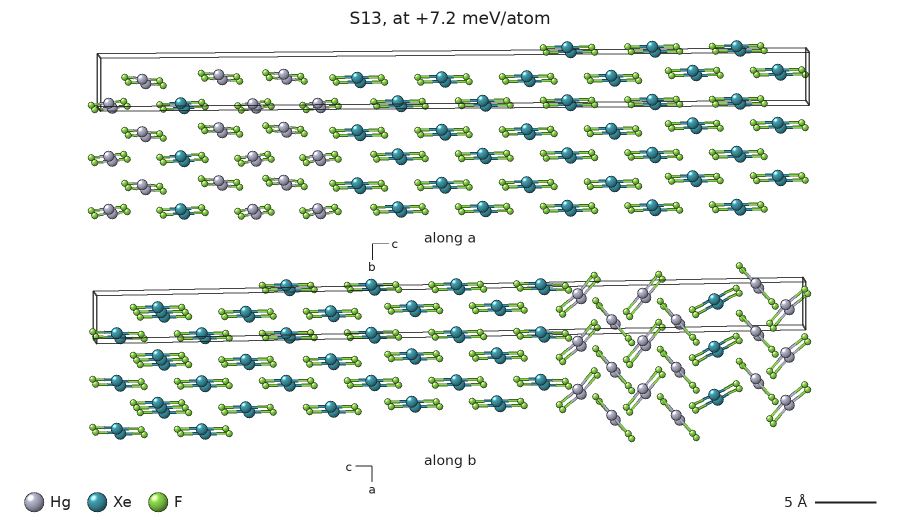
S13, at +7.2 meV/atom, seen along a (above) and along b (below), with its conventional cell outlined.

S14, with 36 atoms in the cell that was calculated:
Pm; a 3.926, b 4.309, c 39.111, α 90.0, β 90.0, γ 90.0
Hg 1a 0.209 0.000 0.646
Hg 1b 0.865 0.500 0.577
Hg 1a 0.528 0.000 0.507
Hg 1b 0.186 0.500 0.438
Xe 1a 0.454 0.000 0.818
Xe 1a 0.457 0.000 0.997
Xe 1b 0.964 0.500 0.728
Xe 1b 0.955 0.500 0.908
Xe 1a 0.455 0.000 0.176
Xe 1a 0.435 0.000 0.355
Xe 1b 0.950 0.500 0.266
Xe 1b 0.956 0.500 0.087
F 1b 0.947 0.500 0.779
F 1a 0.931 0.000 0.541
F 1a 0.456 0.000 0.946
F 1b 0.992 0.500 0.677
F 1b 0.274 0.500 0.610
F 1b 0.956 0.500 0.959
F 1a 0.534 0.000 0.686
F 1a 0.452 0.000 0.869
F 1a 0.456 0.000 0.767
F 1a 0.805 0.000 0.613
F 1b 0.953 0.500 0.856
F 1b 0.462 0.500 0.542
F 1b 0.946 0.500 0.317
F 1a 0.457 0.000 0.048
F 1a 0.119 0.000 0.474
F 1b 0.954 0.500 0.215
F 1b 0.955 0.500 0.138
F 1b 0.589 0.500 0.471
F 1a 0.454 0.000 0.227
F 1a 0.404 0.000 0.407
F 1a 0.455 0.000 0.305
F 1a 0.456 0.000 0.125
F 1b 0.862 0.500 0.398
F 1b 0.957 0.500 0.036
Hg has 2 F at 2.00–2.07 Å; Xe has 2 F at 1.99–2.01 Å.
Volume 18.38 Å³/atom. Energy +7.4 meV/atom.
By those neighbours, no two Hg share an anion; no two Xe share an anion. All the bonds between cations and anions together form isolated groups.

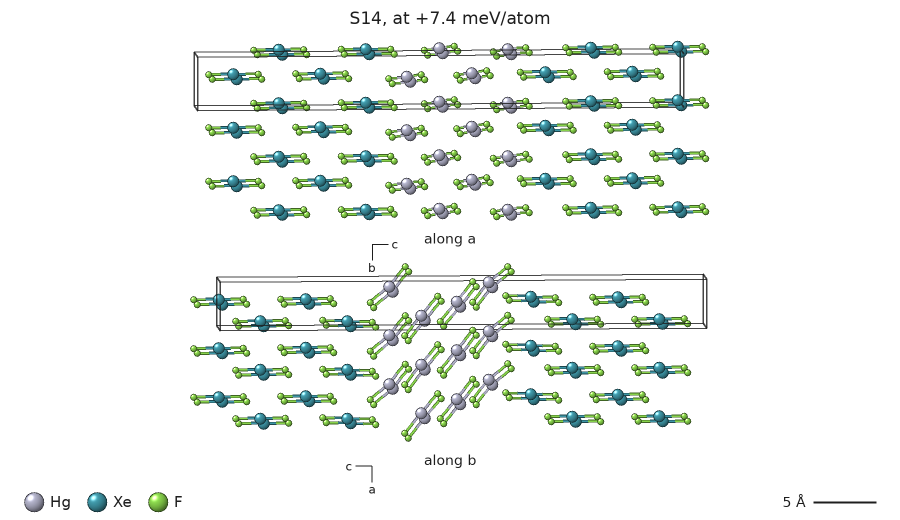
S14, at +7.4 meV/atom, seen along a (above) and along b (below), with its conventional cell outlined.

S15, with 27 atoms in the cell that was calculated:
Cm; a 58.358, b 4.353, c 3.950, α 90.0, β 90.3, γ 90.0
Hg 2a 0.012 0.000 0.551
Hg 2a 0.057 0.500 0.057
Hg 2a 0.103 0.000 0.563
Xe 2a 0.397 0.500 0.316
Xe 2a 0.457 0.000 0.805
Xe 2a 0.218 0.000 0.807
Xe 2a 0.277 0.500 0.312
Xe 2a 0.337 0.000 0.815
Xe 2a 0.158 0.500 0.312
F 2a 0.363 0.500 0.316
F 2a 0.372 0.000 0.816
F 2a 0.423 0.000 0.824
F 2a 0.431 0.500 0.315
F 2a 0.485 0.500 0.226
F 2a 0.491 0.000 0.774
F 2a 0.183 0.000 0.804
F 2a 0.192 0.500 0.296
F 2a 0.243 0.500 0.309
F 2a 0.252 0.000 0.809
F 2a 0.303 0.000 0.814
F 2a 0.312 0.500 0.314
F 2a 0.034 0.500 0.446
F 2a 0.035 0.000 0.939
F 2a 0.080 0.000 0.175
F 2a 0.080 0.500 0.667
F 2a 0.123 0.500 0.339
F 2a 0.129 0.000 0.887
Hg has 2 F at 1.99–2.04 Å; Xe has 2 F at 1.99–2.01 Å.
Volume 18.58 Å³/atom. Energy +8.0 meV/atom.
By those neighbours, no two Hg share an anion; no two Xe share an anion. All the bonds between cations and anions together form isolated groups.

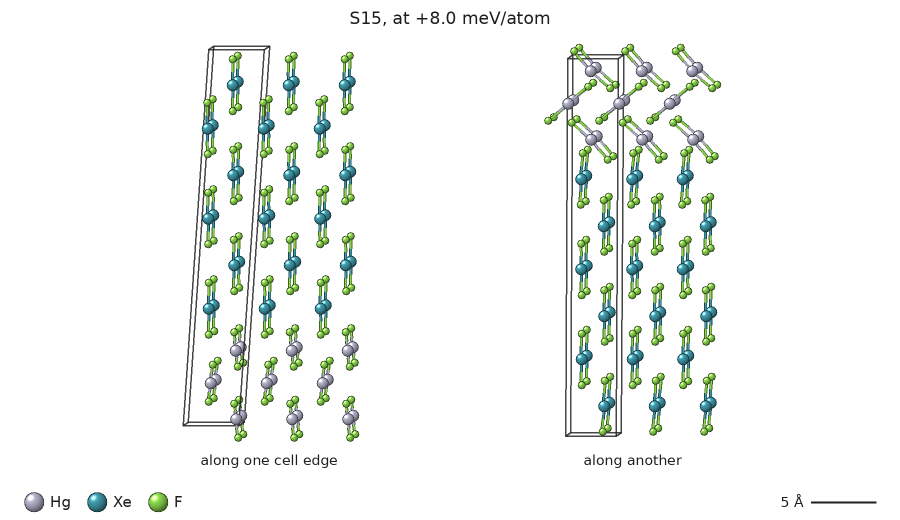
S15, at +8.0 meV/atom, seen along one cell edge (left) and along another (right), with its smallest cell outlined.

S16, with 54 atoms in the cell that was calculated:
Pm; a 3.950, b 4.353, c 58.348, α 90.0, β 90.0, γ 90.0
Hg 1a 0.343 0.000 0.221
Hg 1b 0.842 0.500 0.267
Hg 1a 0.359 0.000 0.887
Hg 1b 0.862 0.500 0.932
Hg 1a 0.364 0.000 0.795
Hg 1b 0.860 0.500 0.841
Xe 1b 0.072 0.500 0.381
Xe 1a 0.571 0.000 0.441
Xe 1a 0.599 0.000 0.987
Xe 1a 0.585 0.000 0.321
Xe 1b 0.079 0.500 0.047
Xe 1a 0.576 0.000 0.107
Xe 1b 0.087 0.500 0.167
Xe 1b 0.074 0.500 0.501
Xe 1b 0.104 0.500 0.741
Xe 1a 0.576 0.000 0.561
Xe 1b 0.078 0.500 0.621
Xe 1a 0.585 0.000 0.681
F 1b 0.074 0.500 0.347
F 1a 0.565 0.000 0.356
F 1a 0.570 0.000 0.407
F 1b 0.070 0.500 0.416
F 1b 0.072 0.500 0.467
F 1a 0.573 0.000 0.476
F 1a 0.666 0.000 0.195
F 1b 0.117 0.500 0.201
F 1b 0.454 0.500 0.244
F 1a 0.955 0.000 0.244
F 1a 0.617 0.000 0.287
F 1b 0.166 0.500 0.293
F 1b 0.085 0.500 0.013
F 1a 0.574 0.000 0.021
F 1a 0.575 0.000 0.072
F 1b 0.074 0.500 0.081
F 1b 0.069 0.500 0.133
F 1a 0.577 0.000 0.141
F 1a 0.749 0.000 0.864
F 1b 0.249 0.500 0.864
F 1b 0.473 0.500 0.910
F 1a 0.966 0.000 0.909
F 1a 0.637 0.000 0.953
F 1b 0.186 0.500 0.959
F 1b 0.080 0.500 0.707
F 1a 0.590 0.000 0.715
F 1a 0.687 0.000 0.769
F 1b 0.140 0.500 0.775
F 1b 0.467 0.500 0.818
F 1a 0.975 0.000 0.818
F 1a 0.575 0.000 0.527
F 1b 0.075 0.500 0.535
F 1b 0.076 0.500 0.587
F 1a 0.577 0.000 0.595
F 1a 0.579 0.000 0.646
F 1b 0.080 0.500 0.655
Hg has 2 F at 1.99–2.05 Å; Xe has 2 F at 1.99–2.01 Å.
Volume 18.58 Å³/atom. Energy +8.0 meV/atom.
By those neighbours, no two Hg share an anion; no two Xe share an anion. All the bonds between cations and anions together form isolated groups.

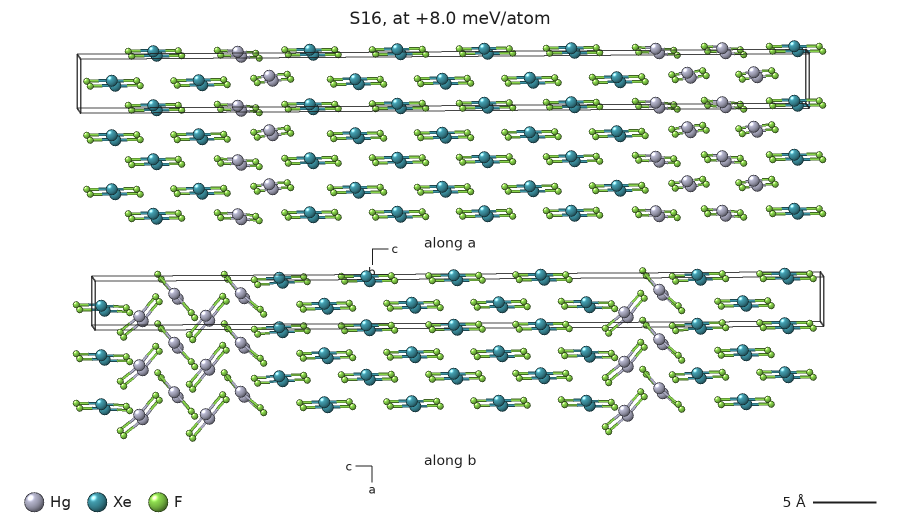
S16, at +8.0 meV/atom, seen along a (above) and along b (below), with its conventional cell outlined.

S17, with 54 atoms in the cell that was calculated:
P1; a 3.933, b 4.366, c 58.542, α 90.0, β 91.7, γ 90.0
Hg 0.648 0.012 0.019
Hg 0.167 0.512 0.064
Hg 0.830 0.514 0.267
Hg 0.483 0.014 0.221
Hg 0.968 0.513 0.175
Hg 0.349 0.014 0.313
Xe 0.739 0.513 0.606
Xe 0.215 0.013 0.546
Xe 0.317 0.013 0.785
Xe 0.790 0.513 0.725
Xe 0.265 0.013 0.666
Xe 0.878 0.513 0.964
Xe 0.366 0.013 0.904
Xe 0.843 0.513 0.845
Xe 0.569 0.013 0.120
Xe 0.690 0.514 0.487
Xe 0.164 0.014 0.427
Xe 0.625 0.514 0.367
F 0.754 0.512 0.640
F 0.250 0.012 0.632
F 0.229 0.013 0.581
F 0.725 0.513 0.572
F 0.704 0.514 0.521
F 0.201 0.014 0.512
F 0.332 0.013 0.819
F 0.828 0.513 0.811
F 0.805 0.513 0.760
F 0.302 0.013 0.751
F 0.279 0.013 0.700
F 0.775 0.513 0.691
F 0.860 0.513 0.998
F 0.310 0.012 0.993
F 0.378 0.013 0.939
F 0.884 0.513 0.930
F 0.857 0.514 0.879
F 0.354 0.014 0.870
F 0.808 0.013 0.150
F 0.335 0.513 0.153
F 0.800 0.513 0.087
F 0.329 0.012 0.089
F 0.044 0.012 0.042
F 0.540 0.512 0.041
F 0.232 0.514 0.290
F 0.728 0.014 0.290
F 0.896 0.014 0.243
F 0.419 0.514 0.245
F 0.592 0.513 0.198
F 0.084 0.013 0.198
F 0.181 0.014 0.461
F 0.676 0.514 0.453
F 0.660 0.514 0.401
F 0.147 0.014 0.393
F 0.578 0.514 0.333
F 0.033 0.014 0.339
Hg has 2 F at 1.99–2.06 Å; Xe has 2 F at 1.99–2.01 Å.
Volume 18.61 Å³/atom. Energy +8.0 meV/atom.
By those neighbours, no two Hg share an anion; no two Xe share an anion. All the bonds between cations and anions together form isolated groups.

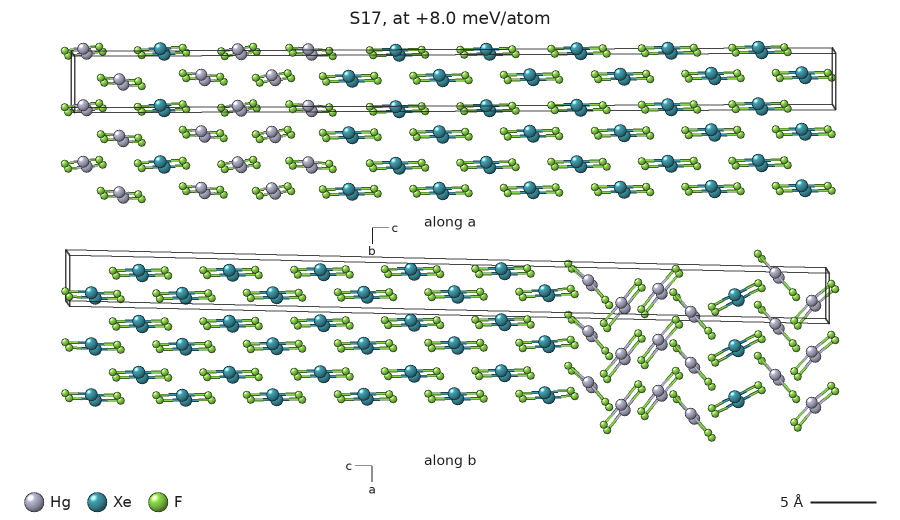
S17, at +8.0 meV/atom, seen along a (above) and along b (below), with its conventional cell outlined.

S18, with 54 atoms in the cell that was calculated:
P1; a 3.965, b 4.191, c 58.568, α 90.5, β 91.5, γ 90.1
Hg 0.425 0.482 0.124
Hg 0.923 0.983 0.080
Hg 0.614 0.883 0.263
Hg 0.223 0.378 0.217
Hg 0.770 0.844 0.174
Hg 0.133 0.388 0.309
Xe 0.502 0.924 0.605
Xe 0.978 0.417 0.544
Xe 0.160 0.476 0.025
Xe 0.076 0.446 0.785
Xe 0.550 0.939 0.725
Xe 0.026 0.432 0.665
Xe 0.644 0.968 0.965
Xe 0.124 0.461 0.905
Xe 0.601 0.953 0.845
Xe 0.455 0.910 0.484
Xe 0.932 0.402 0.424
Xe 0.406 0.895 0.364
F 0.012 0.428 0.630
F 0.515 0.929 0.639
F 0.991 0.421 0.579
F 0.488 0.920 0.570
F 0.468 0.914 0.519
F 0.965 0.413 0.510
F 0.091 0.449 0.819
F 0.587 0.948 0.810
F 0.564 0.943 0.759
F 0.061 0.442 0.750
F 0.039 0.435 0.699
F 0.536 0.935 0.690
F 0.655 0.973 0.999
F 0.157 0.472 0.991
F 0.136 0.465 0.939
F 0.633 0.964 0.930
F 0.615 0.957 0.879
F 0.111 0.456 0.871
F 0.698 0.010 0.140
F 0.226 0.539 0.157
F 0.350 0.988 0.101
F 0.878 0.487 0.104
F 0.152 0.481 0.059
F 0.607 0.979 0.052
F 0.022 0.886 0.286
F 0.517 0.385 0.286
F 0.673 0.380 0.239
F 0.189 0.879 0.241
F 0.271 0.886 0.196
F 0.781 0.377 0.193
F 0.946 0.406 0.459
F 0.442 0.905 0.450
F 0.426 0.899 0.398
F 0.919 0.398 0.390
F 0.835 0.392 0.336
F 0.376 0.891 0.330
Hg has 2 to 7 F at 2.00–2.55 Å (uncounted ones from 2.53); Xe has 2 F at 1.99–2.01 Å.
Volume 18.02 Å³/atom. Energy +8.3 meV/atom.
By those neighbours, the Hg polyhedra share corners and edges with one another and form isolated groups and sheets; no two Xe share an anion. All the bonds between cations and anions together form isolated groups and sheets.

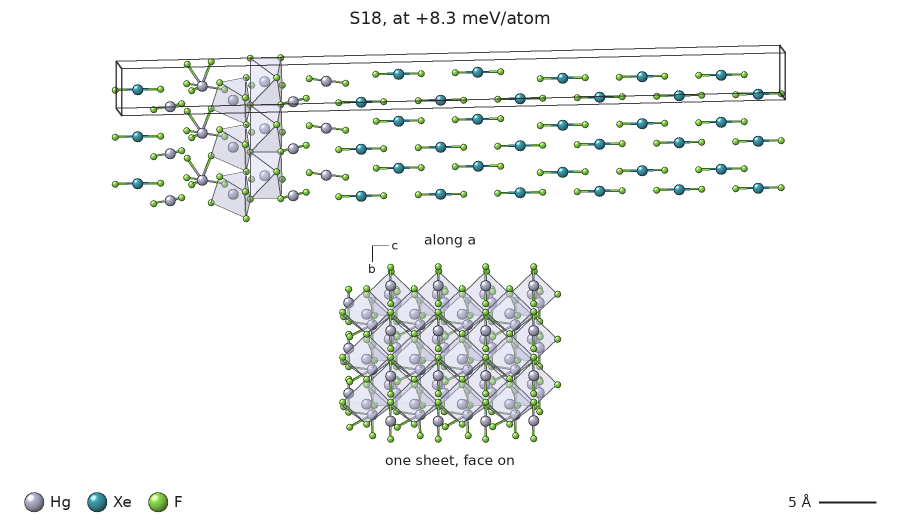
S18, at +8.3 meV/atom, seen along a (above) and as one sheet, face on (below), with its conventional cell outlined. Polyhedra are drawn round Hg where four to nine neighbours enclose it.

S19, with 54 atoms in the cell that was calculated:
P1; a 3.927, b 4.354, c 58.692, α 90.0, β 88.4, γ 90.0
Hg 0.664 0.935 0.961
Hg 0.370 0.436 0.118
Hg 0.882 0.936 0.073
Hg 0.482 0.931 0.256
Hg 0.166 0.433 0.210
Hg 0.854 0.935 0.164
Xe 0.562 0.928 0.609
Xe 0.088 0.427 0.549
Xe 0.271 0.436 0.017
Xe 0.988 0.431 0.788
Xe 0.513 0.931 0.728
Xe 0.038 0.430 0.668
Xe 0.927 0.434 0.907
Xe 0.463 0.932 0.847
Xe 0.613 0.927 0.490
Xe 0.137 0.427 0.430
Xe 0.667 0.927 0.371
Xe 0.208 0.429 0.311
F 0.052 0.429 0.634
F 0.548 0.929 0.643
F 0.073 0.427 0.583
F 0.576 0.928 0.575
F 0.599 0.927 0.524
F 0.103 0.427 0.515
F 0.974 0.432 0.822
F 0.478 0.932 0.813
F 0.499 0.931 0.762
F 0.003 0.431 0.754
F 0.024 0.430 0.703
F 0.527 0.930 0.694
F 0.018 0.935 0.985
F 0.500 0.435 0.986
F 0.885 0.435 0.941
F 0.350 0.935 0.935
F 0.447 0.933 0.881
F 0.959 0.433 0.873
F 0.471 0.936 0.141
F 0.966 0.435 0.141
F 0.261 0.936 0.096
F 0.772 0.436 0.095
F 0.041 0.436 0.048
F 0.515 0.936 0.050
F 0.799 0.931 0.282
F 0.258 0.431 0.277
F 0.560 0.432 0.232
F 0.091 0.932 0.234
F 0.247 0.934 0.186
F 0.773 0.434 0.187
F 0.123 0.427 0.464
F 0.626 0.927 0.456
F 0.649 0.926 0.405
F 0.152 0.426 0.396
F 0.171 0.428 0.345
F 0.684 0.929 0.337
Hg has 2 F at 1.98–2.06 Å; Xe has 2 F at 1.99–2.01 Å.
Volume 18.58 Å³/atom. Energy +8.5 meV/atom.

S20, with 54 atoms in the cell that was calculated:
P1; a 3.928, b 4.365, c 58.621, α 90.0, β 88.4, γ 90.0
Hg 0.743 0.181 0.131
Hg 0.713 0.182 0.222
Hg 0.226 0.681 0.176
Hg 0.543 0.178 0.425
Hg 0.228 0.681 0.379
Hg 0.919 0.182 0.333
Xe 0.199 0.676 0.599
Xe 0.728 0.177 0.540
Xe 0.554 0.180 0.017
Xe 0.631 0.175 0.778
Xe 0.152 0.675 0.719
Xe 0.675 0.175 0.659
Xe 0.075 0.679 0.957
Xe 0.593 0.178 0.897
Xe 0.111 0.676 0.838
Xe 0.019 0.680 0.076
Xe 0.270 0.678 0.480
Xe 0.315 0.682 0.277
F 0.185 0.675 0.633
F 0.688 0.175 0.625
F 0.710 0.176 0.574
F 0.214 0.677 0.565
F 0.233 0.677 0.514
F 0.746 0.177 0.506
F 0.619 0.175 0.812
F 0.123 0.675 0.804
F 0.140 0.675 0.753
F 0.643 0.175 0.744
F 0.662 0.175 0.693
F 0.165 0.675 0.684
F 0.065 0.680 0.991
F 0.568 0.180 0.982
F 0.584 0.179 0.931
F 0.086 0.679 0.923
F 0.100 0.676 0.872
F 0.603 0.177 0.863
F 0.123 0.181 0.153
F 0.632 0.681 0.154
F 0.972 0.681 0.110
F 0.426 0.181 0.105
F 0.541 0.180 0.051
F 0.053 0.680 0.042
F 0.077 0.682 0.308
F 0.551 0.182 0.310
F 0.083 0.182 0.244
F 0.554 0.682 0.247
F 0.827 0.682 0.199
F 0.339 0.182 0.198
F 0.862 0.178 0.451
F 0.321 0.678 0.446
F 0.623 0.679 0.401
F 0.154 0.179 0.403
F 0.302 0.181 0.356
F 0.840 0.682 0.356
Hg has 2 F at 1.99–2.06 Å; Xe has 2 F at 1.99–2.01 Å.
Volume 18.61 Å³/atom. Energy +8.6 meV/atom.

S21, with 54 atoms in the cell that was calculated:
Pm; a 3.952, b 4.306, c 58.644, α 90.0, β 91.1, γ 90.0
Hg 1b 0.445 0.500 0.018
Hg 1a 0.844 0.000 0.729
Hg 1b 0.138 0.500 0.111
Hg 1a 0.794 0.000 0.064
Hg 1b 0.169 0.500 0.202
Hg 1a 0.653 0.000 0.156
Xe 1a 0.023 0.000 0.615
Xe 1b 0.505 0.500 0.555
Xe 1b 0.141 0.500 0.784
Xe 1b 0.544 0.500 0.675
Xe 1a 0.680 0.000 0.963
Xe 1b 0.175 0.500 0.903
Xe 1a 0.660 0.000 0.844
Xe 1a 0.987 0.000 0.495
Xe 1a 0.929 0.000 0.256
Xe 1b 0.469 0.500 0.436
Xe 1a 0.952 0.000 0.376
Xe 1b 0.435 0.500 0.316
F 1a 0.033 0.000 0.649
F 1b 0.527 0.500 0.641
F 1b 0.515 0.500 0.589
F 1a 0.012 0.000 0.581
F 1a 0.997 0.000 0.529
F 1b 0.495 0.500 0.521
F 1b 0.156 0.500 0.818
F 1a 0.651 0.000 0.810
F 1a 0.604 0.000 0.758
F 1b 0.120 0.500 0.750
F 1b 0.567 0.500 0.709
F 1a 0.083 0.000 0.700
F 1a 0.662 0.000 0.997
F 1b 0.117 0.500 0.992
F 1b 0.182 0.500 0.938
F 1a 0.687 0.000 0.929
F 1a 0.670 0.000 0.878
F 1b 0.168 0.500 0.869
F 1b 0.536 0.500 0.134
F 1a 0.039 0.000 0.133
F 1a 0.202 0.000 0.087
F 1b 0.729 0.500 0.088
F 1b 0.852 0.500 0.040
F 1a 0.384 0.000 0.042
F 1a 0.922 0.000 0.290
F 1b 0.427 0.500 0.282
F 1b 0.496 0.500 0.228
F 1a 0.948 0.000 0.222
F 1a 0.264 0.000 0.179
F 1b 0.772 0.500 0.179
F 1b 0.479 0.500 0.470
F 1a 0.977 0.000 0.461
F 1a 0.962 0.000 0.410
F 1b 0.460 0.500 0.402
F 1b 0.443 0.500 0.350
F 1a 0.941 0.000 0.342
Hg has 2 F at 1.97–2.07 Å; Xe has 2 F at 1.99–2.01 Å.
Volume 18.48 Å³/atom. Energy +8.7 meV/atom.

S44, with 36 atoms in the cell that was calculated:
P1; a 6.430, b 6.656, c 15.736, α 90.0, β 90.1, γ 90.0
Hg 0.016 0.532 0.344
Hg 0.516 0.032 0.344
Hg 0.019 0.532 0.659
Hg 0.519 0.032 0.659
Xe 0.015 0.531 0.002
Xe 0.515 0.031 0.002
Xe 0.015 0.032 0.192
Xe 0.515 0.532 0.192
Xe 0.019 0.031 0.811
Xe 0.519 0.531 0.811
Xe 0.017 0.032 0.501
Xe 0.518 0.532 0.502
F 0.708 0.032 0.501
F 0.827 0.532 0.502
F 0.515 0.331 0.002
F 0.015 0.831 0.002
F 0.540 0.831 0.190
F 0.990 0.331 0.190
F 0.495 0.830 0.813
F 0.044 0.330 0.814
F 0.232 0.318 0.345
F 0.300 0.818 0.345
F 0.303 0.246 0.658
F 0.235 0.746 0.658
F 0.544 0.232 0.813
F 0.995 0.732 0.813
F 0.490 0.232 0.190
F 0.040 0.732 0.190
F 0.800 0.747 0.345
F 0.732 0.246 0.345
F 0.803 0.317 0.658
F 0.735 0.817 0.658
F 0.327 0.033 0.502
F 0.208 0.532 0.501
F 0.015 0.231 0.002
F 0.515 0.732 0.002
Hg has 2 F at 1.99 Å; Xe has 2 F at 1.99–2.00 Å.
Volume 18.71 Å³/atom. Energy +13.6 meV/atom.
By those neighbours, no two Hg share an anion; no two Xe share an anion. All the bonds between cations and anions together form isolated groups.

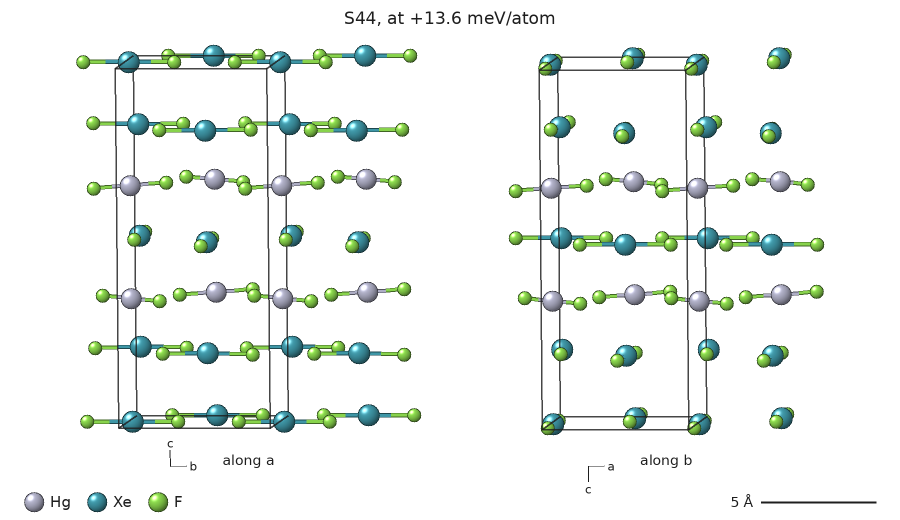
S44, at +13.6 meV/atom, seen along a (left) and along b (right), with its conventional cell outlined.

S53, with 36 atoms in the cell that was calculated:
P1; a 6.506, b 6.656, c 15.696, α 89.9, β 90.0, γ 90.0
Hg 0.013 0.537 0.347
Hg 0.513 0.038 0.347
Hg 0.013 0.536 0.656
Hg 0.513 0.036 0.656
Xe 0.010 0.534 0.998
Xe 0.510 0.035 0.998
Xe 0.013 0.038 0.196
Xe 0.513 0.538 0.195
Xe 0.012 0.035 0.808
Xe 0.512 0.535 0.808
Xe 0.013 0.037 0.501
Xe 0.513 0.537 0.501
F 0.708 0.074 0.501
F 0.818 0.574 0.501
F 0.508 0.334 0.999
F 0.011 0.834 0.999
F 0.818 0.577 0.193
F 0.709 0.077 0.192
F 0.484 0.834 0.811
F 0.040 0.334 0.811
F 0.307 0.258 0.347
F 0.719 0.817 0.347
F 0.297 0.248 0.656
F 0.228 0.748 0.656
F 0.540 0.236 0.811
F 0.984 0.736 0.811
F 0.318 0.000 0.193
F 0.209 0.499 0.193
F 0.219 0.758 0.347
F 0.807 0.317 0.347
F 0.797 0.324 0.656
F 0.728 0.824 0.656
F 0.318 0.000 0.501
F 0.208 0.500 0.501
F 0.008 0.234 0.998
F 0.512 0.735 0.998
Hg has 2 F at 1.99 Å; Xe has 2 F at 1.99–2.00 Å.
Volume 18.88 Å³/atom. Energy +14.4 meV/atom.
By those neighbours, no two Hg share an anion; no two Xe share an anion. All the bonds between cations and anions together form isolated groups.

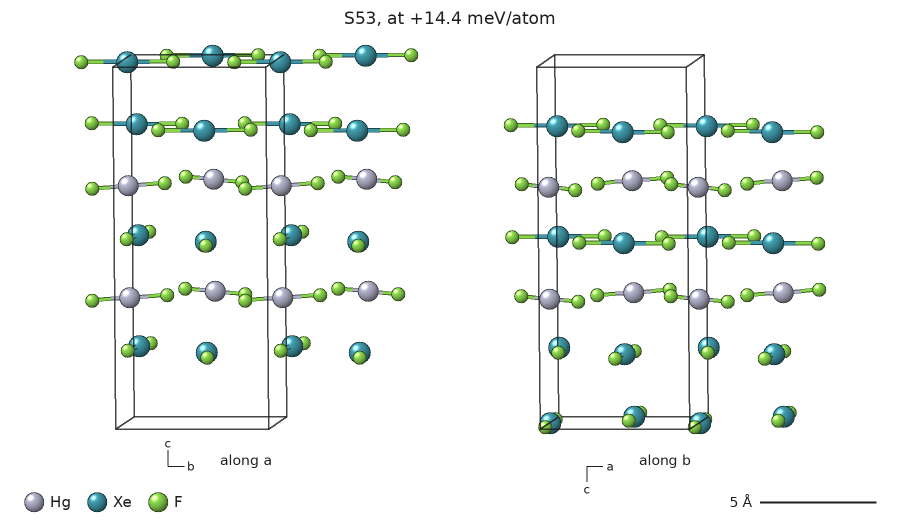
S53, at +14.4 meV/atom, seen along a (left) and along b (right), with its conventional cell outlined.

The lowest state's formation energy from the elements is -0.817 eV per atom. It lies at +16.3 meV/atom against the lowest mixture of the competing phases that were tried. At 0 K in this potential, HgXe2F6 is unstable against decomposition into XeF2 and HgF2. In this potential, at 100, 200 and 300 K HgXe2F6 is unstable, and would split into HgF2 and XeF2; at 450, 600 and 750 K it is unstable, and would split into HgF2 and XeF2 gas; at 900 K it is unstable, and would split into HgF2 gas and XeF2 gas.
